# Photoelasticity: Ce2CuSi3S9F, polymorph F1

The nominal charges in Ce2CuSi3S9F are Ce +3, Cu +1, Si +4, S -2 and F -1.

The state of this polymorph that was run is F1-1.

The modes are from r²SCAN+rVV10 with a Hubbard U of 3.66 eV on Ce, and the response to a field from HSE06, in our DFT code. The log of the vibrations tells of the spins and the U.

A strain changes the refractive indices. The photoelastic tensor p is the slope of the inverse of ε∞ against the strain.

The relaxed cell was strained in each of the six ways, in both senses, with the atoms held at their fractional places. The stress in GPa, positive in tension, and the forces in eV/Å are from r²SCAN+rVV10 with a Hubbard U of 3.66 eV on Ce on a mesh of 4×3×3 k-points. ε∞ is from HSE06 on a mesh of 2×2×2. Shears are engineering strains, and tensors are listed as xx, yy, zz, yz, xz and xy. Our DFT code returned:

```
strain xx +1%
stress 1.3986 0.5332 0.5454 0.0000 0.0000 0.0205
ε∞ 4.871110 4.977974 4.870080 -0.000022 -0.000003 0.118632
F1 -0.21299 0.06457 -0.14766
F2 0.21284 -0.06454 -0.14763
Si1 0.03263 -0.03752 -0.06244
Si2 -0.03299 -0.02110 -0.02365
Si3 0.03298 0.02106 -0.02360
Si4 -0.03267 0.03757 -0.06240
Si5 0.05282 0.16147 0.13662
Si6 -0.05269 -0.16148 0.13673
S1 0.04264 -0.07667 0.02094
S2 -0.02744 -0.02924 -0.03250
S3 0.02739 0.02922 -0.03249
S4 -0.04261 0.07667 0.02097
S5 -0.09484 -0.05851 0.07591
S6 0.16084 -0.10434 0.04267
S7 -0.16080 0.10434 0.04267
S8 0.09492 0.05853 0.07591
S9 -0.03849 -0.07293 0.04351
S10 0.09304 -0.01443 0.11508
S11 -0.09295 0.01443 0.11504
S12 0.03854 0.07295 0.04351
S13 -0.00411 0.04117 -0.05151
S14 0.00406 -0.04119 -0.05153
S15 0.00984 -0.00714 -0.06831
S16 -0.00991 0.00716 -0.06838
S17 -0.27823 -0.10079 -0.02580
S18 0.27820 0.10078 -0.02589
Cu1 0.00665 -0.00783 -0.01298
Cu2 -0.00667 0.00784 -0.01298
Ce1 0.02762 0.00526 0.01005
Ce2 -0.02966 -0.00968 -0.01996
Ce3 0.02966 0.00964 -0.01996
Ce4 -0.02763 -0.00524 0.01005

strain xx -1%
stress -1.4944 -0.5661 -0.5704 0.0000 -0.0001 -0.0113
ε∞ 4.884892 5.014455 4.907506 -0.000019 -0.000002 0.115337
F1 0.21859 -0.06605 0.15233
F2 -0.21843 0.06601 0.15230
Si1 -0.03767 0.04041 0.07066
Si2 0.03777 0.02451 0.02400
Si3 -0.03775 -0.02446 0.02396
Si4 0.03773 -0.04046 0.07060
Si5 -0.07354 -0.17350 -0.14222
Si6 0.07340 0.17351 -0.14235
S1 -0.04365 0.08108 -0.02037
S2 0.02737 0.03005 0.03214
S3 -0.02733 -0.03005 0.03212
S4 0.04362 -0.08107 -0.02040
S5 0.09895 0.05914 -0.08257
S6 -0.16863 0.11470 -0.04877
S7 0.16858 -0.11468 -0.04879
S8 -0.09904 -0.05915 -0.08259
S9 0.03299 0.07407 -0.04217
S10 -0.09481 0.01695 -0.12260
S11 0.09466 -0.01694 -0.12258
S12 -0.03303 -0.07409 -0.04217
S13 0.01025 -0.04486 0.05113
S14 -0.01021 0.04486 0.05116
S15 -0.00339 0.01218 0.07188
S16 0.00347 -0.01215 0.07192
S17 0.30511 0.11190 0.02711
S18 -0.30509 -0.11189 0.02720
Cu1 -0.00636 0.00221 0.01573
Cu2 0.00638 -0.00222 0.01574
Ce1 -0.02945 -0.00458 -0.00842
Ce2 0.03449 0.01174 0.02221
Ce3 -0.03444 -0.01178 0.02224
Ce4 0.02946 0.00458 -0.00841

strain yy +1%
stress 0.5282 1.3806 0.4429 0.0000 0.0000 0.0577
ε∞ 4.859616 4.991933 4.865846 -0.000020 -0.000003 0.115811
F1 -0.04889 0.07188 -0.04542
F2 0.04888 -0.07189 -0.04544
Si1 0.03636 0.04432 0.03470
Si2 0.07425 0.03327 -0.02987
Si3 -0.07426 -0.03328 -0.02984
Si4 -0.03633 -0.04431 0.03471
Si5 -0.01272 -0.10353 0.04162
Si6 0.01272 0.10354 0.04159
S1 0.06788 -0.10628 -0.01874
S2 -0.00743 0.16943 -0.05961
S3 0.00741 -0.16946 -0.05960
S4 -0.06789 0.10628 -0.01872
S5 -0.05231 0.02997 0.03490
S6 0.03385 -0.09678 0.02077
S7 -0.03385 0.09679 0.02077
S8 0.05233 -0.02996 0.03489
S9 -0.06349 -0.18377 0.04998
S10 0.02398 0.04361 0.04406
S11 -0.02399 -0.04359 0.04407
S12 0.06352 0.18378 0.04996
S13 0.02715 0.15910 -0.07840
S14 -0.02719 -0.15913 -0.07838
S15 0.02120 0.07780 -0.02949
S16 -0.02121 -0.07779 -0.02948
S17 -0.01867 -0.03861 0.01520
S18 0.01867 0.03861 0.01520
Cu1 -0.00284 0.04225 0.01523
Cu2 0.00285 -0.04224 0.01525
Ce1 0.00293 0.04005 0.01615
Ce2 -0.00218 0.04811 -0.01111
Ce3 0.00220 -0.04814 -0.01110
Ce4 -0.00293 -0.04004 0.01616

strain yy -1%
stress -0.5717 -1.4721 -0.4610 0.0000 0.0000 -0.0616
ε∞ 4.896097 5.001336 4.911415 -0.000021 -0.000002 0.118382
F1 0.04694 -0.07190 0.04242
F2 -0.04694 0.07191 0.04244
Si1 -0.04149 -0.05354 -0.03585
Si2 -0.08130 -0.03653 0.03016
Si3 0.08132 0.03654 0.03015
Si4 0.04146 0.05354 -0.03586
Si5 0.01061 0.12984 -0.04176
Si6 -0.01062 -0.12985 -0.04173
S1 -0.07115 0.11253 0.02077
S2 0.00659 -0.19665 0.06247
S3 -0.00657 0.19667 0.06245
S4 0.07116 -0.11253 0.02075
S5 0.05984 -0.04373 -0.03739
S6 -0.03362 0.10099 -0.02324
S7 0.03362 -0.10099 -0.02325
S8 -0.05985 0.04372 -0.03739
S9 0.06722 0.19120 -0.05222
S10 -0.02715 -0.04936 -0.04604
S11 0.02713 0.04935 -0.04607
S12 -0.06724 -0.19121 -0.05220
S13 -0.03157 -0.16802 0.08284
S14 0.03159 0.16803 0.08283
S15 -0.02337 -0.08409 0.03066
S16 0.02338 0.08410 0.03064
S17 0.02121 0.03763 -0.01543
S18 -0.02120 -0.03763 -0.01542
Cu1 0.00703 -0.05824 -0.01338
Cu2 -0.00704 0.05824 -0.01340
Ce1 -0.00396 -0.04603 -0.01725
Ce2 0.00127 -0.05625 0.01328
Ce3 -0.00126 0.05624 0.01328
Ce4 0.00394 0.04602 -0.01726

strain zz +1%
stress 0.5356 0.4385 1.3821 0.0000 0.0000 -0.0598
ε∞ 4.854617 4.967312 4.865728 -0.000019 -0.000004 0.115105
F1 -0.12424 0.05890 -0.16178
F2 0.12428 -0.05895 -0.16189
Si1 -0.06019 0.05489 0.01785
Si2 -0.08611 0.03828 0.04718
Si3 0.08615 -0.03823 0.04712
Si4 0.06022 -0.05494 0.01780
Si5 -0.11389 0.08073 -0.03018
Si6 0.11380 -0.08071 -0.03028
S1 -0.02955 0.02094 0.20660
S2 -0.03799 -0.02945 -0.09357
S3 0.03799 0.02946 -0.09360
S4 0.02960 -0.02092 0.20658
S5 -0.04356 -0.05716 0.11879
S6 0.03832 0.01606 -0.04474
S7 -0.03836 -0.01604 -0.04470
S8 0.04354 0.05715 0.11872
S9 -0.01524 -0.03568 0.06309
S10 0.08252 -0.03383 0.14879
S11 -0.08256 0.03385 0.14885
S12 0.01523 0.03566 0.06306
S13 0.02187 0.03220 -0.12139
S14 -0.02187 -0.03220 -0.12136
S15 0.08247 -0.03879 -0.25335
S16 -0.08250 0.03879 -0.25329
S17 0.01262 -0.00285 0.02938
S18 -0.01259 0.00287 0.02938
Cu1 0.01968 -0.05691 0.00466
Cu2 -0.01967 0.05690 0.00466
Ce1 0.00353 0.00607 0.06962
Ce2 -0.01335 0.00097 -0.00082
Ce3 0.01338 -0.00099 -0.00081
Ce4 -0.00350 -0.00607 0.06963

strain zz -1%
stress -0.5804 -0.4651 -1.4688 0.0000 0.0000 0.0684
ε∞ 4.901011 5.025009 4.912046 -0.000022 -0.000002 0.119127
F1 0.12685 -0.05900 0.16320
F2 -0.12690 0.05906 0.16332
Si1 0.06561 -0.05794 -0.01518
Si2 0.10191 -0.04051 -0.05906
Si3 -0.10194 0.04046 -0.05895
Si4 -0.06563 0.05801 -0.01514
Si5 0.11966 -0.08443 0.05319
Si6 -0.11954 0.08441 0.05329
S1 0.03579 -0.02684 -0.22734
S2 0.03927 0.03027 0.09129
S3 -0.03929 -0.03030 0.09134
S4 -0.03584 0.02683 -0.22731
S5 0.05008 0.06020 -0.12234
S6 -0.03972 -0.01866 0.04830
S7 0.03976 0.01865 0.04824
S8 -0.05005 -0.06019 -0.12227
S9 0.01608 0.03261 -0.05905
S10 -0.08783 0.03714 -0.15323
S11 0.08783 -0.03715 -0.15331
S12 -0.01606 -0.03258 -0.05901
S13 -0.02415 -0.03205 0.12066
S14 0.02413 0.03203 0.12063
S15 -0.08939 0.04765 0.27080
S16 0.08942 -0.04759 0.27070
S17 -0.01465 0.00326 -0.03420
S18 0.01462 -0.00328 -0.03421
Cu1 -0.02099 0.05942 -0.00354
Cu2 0.02097 -0.05940 -0.00354
Ce1 -0.00462 -0.00513 -0.07278
Ce2 0.01348 -0.00087 -0.00086
Ce3 -0.01346 0.00080 -0.00085
Ce4 0.00460 0.00514 -0.07278

strain yz +2%
stress -0.0209 -0.0231 -0.0277 0.9843 -0.1072 0.0026
ε∞ 4.878179 4.994269 4.886841 0.006072 0.000894 0.117045
F1 0.16924 -0.10917 0.12275
F2 0.16609 -0.11183 -0.12326
Si1 0.19858 0.01974 0.07293
Si2 -0.15744 -0.05771 0.07345
Si3 -0.16337 -0.05015 -0.07154
Si4 0.19900 0.03232 -0.08436
Si5 -0.13370 0.07839 0.17569
Si6 -0.13789 0.07460 -0.17140
S1 -0.01476 0.00490 0.00570
S2 -0.03545 -0.14266 -0.04720
S3 -0.03795 -0.14505 0.05447
S4 -0.01631 0.00733 -0.01008
S5 0.05226 0.07492 -0.15083
S6 -0.06392 0.05839 0.00306
S7 -0.06112 0.05673 0.00555
S8 0.04469 0.07241 0.14438
S9 0.06972 0.12088 -0.10270
S10 -0.06227 0.12737 -0.08188
S11 -0.05636 0.12665 0.07887
S12 0.06507 0.11422 0.10567
S13 -0.04657 -0.18053 0.08181
S14 -0.03887 -0.16378 -0.07097
S15 0.03398 -0.09018 -0.10043
S16 0.03597 -0.09295 0.10369
S17 -0.05259 0.02105 -0.04444
S18 -0.05134 0.02509 0.04492
Cu1 0.05186 0.02415 -0.16410
Cu2 0.04988 0.02416 0.15938
Ce1 0.02082 0.07131 -0.00504
Ce2 -0.02191 -0.02964 -0.02089
Ce3 -0.02667 -0.03140 0.02085
Ce4 0.02131 0.07042 -0.00405

strain yz -2%
stress -0.0208 -0.0231 -0.0279 -0.9844 0.1072 0.0026
ε∞ 4.878179 4.994276 4.886847 -0.006109 -0.000903 0.117044
F1 -0.16608 0.11179 -0.12315
F2 -0.16927 0.10922 0.12287
Si1 -0.19900 -0.03228 -0.08423
Si2 0.16337 0.05017 -0.07168
Si3 0.15747 0.05765 0.07338
Si4 -0.19854 -0.01975 0.07303
Si5 0.13794 -0.07466 -0.17150
Si6 0.13361 -0.07837 0.17567
S1 0.01624 -0.00730 -0.01014
S2 0.03797 0.14507 0.05443
S3 0.03542 0.14262 -0.04721
S4 0.01476 -0.00493 0.00567
S5 -0.04465 -0.07239 0.14444
S6 0.06105 -0.05672 0.00555
S7 0.06399 -0.05841 0.00302
S8 -0.05223 -0.07487 -0.15086
S9 -0.06508 -0.11426 0.10572
S10 0.05630 -0.12658 0.07886
S11 0.06223 -0.12739 -0.08194
S12 -0.06970 -0.12081 -0.10265
S13 0.03889 0.16379 -0.07102
S14 0.04656 0.18045 0.08179
S15 -0.03597 0.09305 0.10374
S16 -0.03400 0.09021 -0.10039
S17 0.05128 -0.02508 0.04485
S18 0.05266 -0.02096 -0.04443
Cu1 -0.04984 -0.02414 0.15942
Cu2 -0.05191 -0.02416 -0.16406
Ce1 -0.02131 -0.07042 -0.00400
Ce2 0.02671 0.03129 0.02086
Ce3 0.02193 0.02954 -0.02096
Ce4 -0.02081 -0.07135 -0.00508

strain xz +2%
stress -0.0383 -0.0160 -0.0357 -0.1071 1.1793 0.0085
ε∞ 4.873893 4.996860 4.886210 0.001709 0.005252 0.116573
F1 -0.32673 0.15663 -0.28242
F2 -0.34972 0.16899 0.30006
Si1 -0.09695 0.17803 -0.11527
Si2 -0.01535 -0.14860 -0.20217
Si3 -0.03816 -0.15085 0.19858
Si4 -0.11670 0.18018 0.12670
Si5 0.33189 -0.10189 -0.29230
Si6 0.30869 -0.08910 0.27860
S1 0.07307 -0.02205 -0.06212
S2 -0.10908 -0.03777 -0.07985
S3 -0.11768 -0.04349 0.08498
S4 0.07249 -0.02324 0.05781
S5 0.20893 0.03670 -0.15584
S6 0.09925 -0.06256 0.11834
S7 0.10302 -0.06843 -0.12021
S8 0.19227 0.02652 0.13869
S9 0.10011 0.05495 -0.05941
S10 0.24247 -0.04825 0.17002
S11 0.25550 -0.05554 -0.19574
S12 0.10131 0.05155 0.05725
S13 -0.12041 -0.03666 0.06803
S14 -0.11824 -0.03283 -0.06421
S15 -0.18470 0.04172 0.20533
S16 -0.18363 0.03344 -0.17891
S17 -0.05677 -0.04607 -0.01470
S18 -0.05676 -0.04978 0.00646
Cu1 -0.05063 0.04806 0.03792
Cu2 -0.04738 0.04901 -0.02831
Ce1 -0.03025 0.02886 0.02455
Ce2 -0.02544 -0.03131 0.00692
Ce3 -0.02324 -0.03504 -0.00221
Ce4 -0.02118 0.02879 -0.02657

strain xz -2%
stress -0.0385 -0.0159 -0.0356 0.1071 -1.1794 0.0086
ε∞ 4.873895 4.996867 4.886212 -0.001751 -0.005258 0.116576
F1 0.34977 -0.16898 0.29999
F2 0.32669 -0.15665 -0.28249
Si1 0.11680 -0.18021 0.12666
Si2 0.03826 0.15086 0.19850
Si3 0.01526 0.14862 -0.20224
Si4 0.09686 -0.17798 -0.11534
Si5 -0.30845 0.08917 0.27878
Si6 -0.33211 0.10182 -0.29211
S1 -0.07246 0.02319 0.05773
S2 0.11769 0.04347 0.08499
S3 0.10905 0.03777 -0.07984
S4 -0.07313 0.02210 -0.06224
S5 -0.19230 -0.02651 0.13871
S6 -0.10299 0.06838 -0.12014
S7 -0.09928 0.06264 0.11840
S8 -0.20897 -0.03669 -0.15579
S9 -0.10134 -0.05158 0.05727
S10 -0.25560 0.05555 -0.19568
S11 -0.24244 0.04824 0.17008
S12 -0.10012 -0.05493 -0.05936
S13 0.11818 0.03284 -0.06424
S14 0.12041 0.03664 0.06804
S15 0.18354 -0.03340 -0.17882
S16 0.18481 -0.04169 0.20537
S17 0.05655 0.04971 0.00640
S18 0.05697 0.04613 -0.01475
Cu1 0.04737 -0.04899 -0.02833
Cu2 0.05066 -0.04809 0.03790
Ce1 0.02125 -0.02881 -0.02662
Ce2 0.02326 0.03499 -0.00228
Ce3 0.02547 0.03128 0.00688
Ce4 0.03032 -0.02889 0.02453

strain xy +2%
stress -0.0108 0.0845 -0.1410 0.0000 -0.0001 1.1240
ε∞ 4.883980 4.995927 4.889646 -0.000022 -0.000003 0.125755
F1 0.15414 -0.11723 0.16729
F2 -0.15406 0.11723 0.16731
Si1 -0.06836 0.10113 0.16597
Si2 -0.04766 0.15524 -0.14711
Si3 0.04758 -0.15526 -0.14710
Si4 0.06847 -0.10110 0.16593
Si5 0.34275 -0.01544 -0.11686
Si6 -0.34280 0.01544 -0.11679
S1 -0.16891 0.15624 -0.02032
S2 -0.01044 -0.02884 -0.02512
S3 0.01040 0.02878 -0.02510
S4 0.16891 -0.15624 -0.02036
S5 -0.11561 -0.14178 0.03469
S6 -0.23809 0.13501 -0.06298
S7 0.23805 -0.13500 -0.06306
S8 0.11564 0.14181 0.03470
S9 -0.17147 -0.13317 0.06373
S10 -0.05969 0.08174 -0.04787
S11 0.05964 -0.08170 -0.04788
S12 0.17152 0.13322 0.06371
S13 0.12929 0.10038 -0.03714
S14 -0.12933 -0.10044 -0.03712
S15 -0.04111 0.08761 0.04138
S16 0.04112 -0.08760 0.04137
S17 -0.23085 -0.09487 -0.05790
S18 0.23081 0.09487 -0.05796
Cu1 -0.01076 -0.03707 0.06029
Cu2 0.01079 0.03708 0.06033
Ce1 -0.02032 -0.01384 0.02127
Ce2 -0.02285 0.02008 -0.03929
Ce3 0.02287 -0.02014 -0.03927
Ce4 0.02033 0.01388 0.02128

strain xy -2%
stress -0.0745 -0.1538 0.1151 0.0000 0.0000 -1.1264
ε∞ 4.873735 4.997905 4.889223 -0.000022 -0.000002 0.108288
F1 -0.15177 0.11742 -0.16293
F2 0.15169 -0.11741 -0.16295
Si1 0.05339 -0.08953 -0.16136
Si2 0.03307 -0.14634 0.15400
Si3 -0.03296 0.14639 0.15402
Si4 -0.05349 0.08950 -0.16134
Si5 -0.35560 0.01302 0.11457
Si6 0.35566 -0.01304 0.11449
S1 0.15733 -0.13602 0.02188
S2 0.00932 0.03587 0.02672
S3 -0.00930 -0.03583 0.02670
S4 -0.15733 0.13603 0.02191
S5 0.12235 0.14494 -0.04259
S6 0.22279 -0.11647 0.05101
S7 -0.22277 0.11647 0.05106
S8 -0.12240 -0.14497 -0.04261
S9 0.17764 0.14872 -0.06771
S10 0.05266 -0.08595 0.04364
S11 -0.05267 0.08592 0.04363
S12 -0.17768 -0.14877 -0.06768
S13 -0.12954 -0.11109 0.04007
S14 0.12956 0.11114 0.04006
S15 0.04350 -0.08598 -0.04055
S16 -0.04351 0.08604 -0.04058
S17 0.24428 0.10101 0.05776
S18 -0.24424 -0.10101 0.05783
Cu1 0.01063 0.02969 -0.05651
Cu2 -0.01066 -0.02970 -0.05655
Ce1 0.02366 0.01303 -0.01945
Ce2 0.02857 -0.01555 0.04145
Ce3 -0.02851 0.01551 0.04146
Ce4 -0.02367 -0.01304 -0.01943
```

For the strain xx, ε∞ xx has the slope (4.871110 − 4.884892)/0.02 = -0.6891. The slope of the inverse is −ε∞⁻¹ (slope) ε∞⁻¹. Here and for the indices, ε∞ is the unstrained one of the permittivity's run, from a mesh of 3×3×2, whose xx, yy, zz, yz, xz and xy are 4.9882, 5.0455, 4.8872, 0.0000, 0.0000, 0.1288. With the light's pairs xx, yy, zz, yz, xz and xy as rows and the strains as columns, and averaged over the symmetry, p with the atoms held is:

```
 0.028   0.073   0.093   0.000   0.000  -0.009
 0.072   0.018   0.113   0.000   0.000   0.003
 0.078   0.095   0.097   0.000   0.000   0.000
 0.000   0.000   0.000  -0.012  -0.003   0.000
 0.000   0.000   0.000  -0.002  -0.011   0.000
-0.009   0.003   0.003   0.000   0.000  -0.017
```

The strain's forces shift the atoms by the inverse of the force constants times those forces, and the Raman tensors turn the shifts into a further change of ε∞, 4π/V times their product. That adds:

```
 0.059   0.096   0.085   0.000   0.000   0.013
 0.090   0.065   0.058   0.000   0.000  -0.009
 0.118   0.176   0.184   0.000   0.000   0.023
 0.000   0.000   0.000   0.005   0.003   0.000
 0.000   0.000   0.000   0.006   0.008   0.000
-0.006   0.008   0.006   0.000   0.000   0.000
```

So the whole tensor is:

```
 0.087   0.169   0.178   0.000   0.000   0.004
 0.162   0.084   0.171   0.000   0.000  -0.006
 0.197   0.272   0.281   0.000   0.000   0.022
 0.000   0.000   0.000  -0.007  -0.001   0.000
 0.000   0.000   0.000   0.004  -0.003   0.000
-0.015   0.011   0.009   0.000   0.000  -0.017
```

The strain zz was repeated from a mesh of 3×3×2, which returned these values of ε∞ for its two senses:

```
4.964594 5.017024 4.864822 -0.000024 -0.000022 0.126980
5.013172 5.075748 4.911244 -0.000026 -0.000019 0.130905
```

Its largest entry is p₃₃ = 0.281. The entries with the atoms held miss the crystal's symmetry by up to 0.0000, the tests of the frequencies move the ions' part by up to 0.0003, and an error of 2% in every Raman tensor, half of the largest change that the finer mesh made in a tensor's square, by up to 0.0035. That repeat moves its column by up to 0.0044. In quadrature, and rounded up, that is ±0.006. The cutoff and the size of the strains weren't tested.

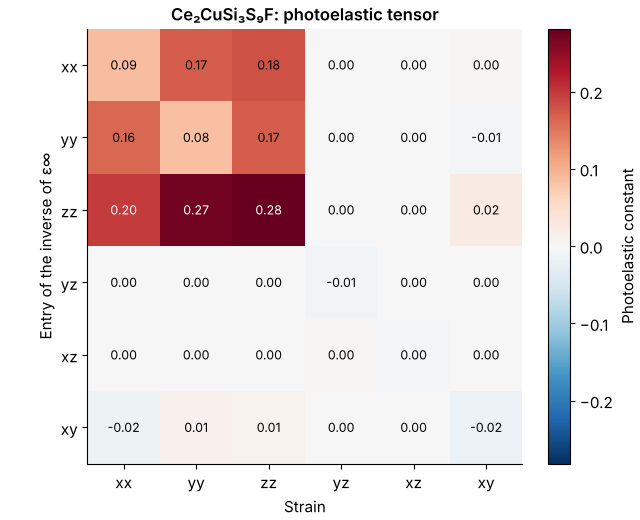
The photoelastic constants of polymorph F1 of Ce2CuSi3S9F, with the atoms free: the change of each entry of the inverse of ε∞ for each strain.

The same stresses and forces give the elastic constants in GPa, with the atoms free:

```
71.0  31.1  27.3   0.0   0.0   3.2
31.1  48.5  24.5   0.0   0.0   2.3
27.3  24.5  52.6   0.0   0.0  -3.2
 0.0   0.0   0.0  18.7  -3.9   0.0
 0.0   0.0   0.0  -3.9  15.8   0.0
 3.2   2.3  -3.2   0.0   0.0  21.5
```

Their inverse gives the strains for a pressure of 1 GPa as -0.4566, -1.2155, -1.0954, 0.0000, -0.0002, 0.0316%. Through p, ε∞ then changes by 0.10998, 0.09278 and 0.17372 along x, y and z, and over 2n that is 0.02462, 0.02065 and 0.03929 in the index for each GPa.

Sound bends light in proportion to n⁶p²/ρv³. The density ρ is 3421 kg/m³, and the speed v of a compression along each axis, taken as √(C/ρ) with that axis's own constant, is 4555, 3766 and 3921 m/s. With the light's polarisation as rows and the sound's direction as columns, the figures in 10⁻¹⁵ s³/kg are:

```
 2.91  19.50  19.14
10.44   4.91  18.25
13.94  47.11  44.81
```

That leaves out the coupling to shear waves along an axis of low symmetry.

The error bars are numerical, and rounded up. They leave out the functional's own error, which is usually the larger, and all effects of temperature.

```
Our DFT code, r²SCAN+rVV10+U with spin, the stress and forces of a strained cell: 32 atoms (P2_1 at rest), 4×3×3 k-points, 500 eV, 67 s (median of 12 runs) on one NVIDIA H100 GPU
Our DFT code, HSE06 with spin, ε∞ of a strained cell: 32 atoms (P2_1 at rest), 2×2×2 k-points, 500 eV, 10.1 min (median of 12 runs) on one NVIDIA H100 GPU
Our DFT code, HSE06 with spin, ε∞ of a strained cell, from a finer mesh: 32 atoms (P2_1 at rest), 3×3×2 k-points, 500 eV, 21.7 min (median of 2 runs) on one NVIDIA H100 GPU
```
